# The search for the structures of Tl4Bi3Sb13

Tl4Bi3Sb13 is treated as an alloy, with no charges. A search relaxed 37734 starts, in cells of up to 60 atoms, and found 4241 distinct states, numbered from the lowest. These energies come from a learned interatomic potential, not from DFT, and are for static structures at zero pressure. They are in meV per atom above the lowest state. A structure is given by its space group, its conventional cell in Å and degrees, and one atom of each site, with its Wyckoff position and fractional coordinates. Wave vectors and meshes refer to the primitive cell that was calculated, which isn't always the one printed. An atom's neighbours are those within 1.2 times the distance of its nearest, with each distance scaled by the two atoms' covalent radii, and any within the sum of those radii.

## The course of the search

Of the states, 333 lie within 5 meV/atom of the lowest, 1160 within 10, 2525 within 25, 4096 within 50 and 4238 within 100. After the first search, 3 more lineages each began from starts of their own, and then all were merged. Before the merger the first search ended at +3.1 meV/atom, and the others at +3.7, +3.1 and +10.1. No start reached the lowest state directly: it came from changing or reordering another, so a lower state may well exist. Within 50 meV/atom of it, starts reached 4028 states, 3462 of them only once and 113 twice. By the Chao1 estimate about 52553 more in that range were missed.

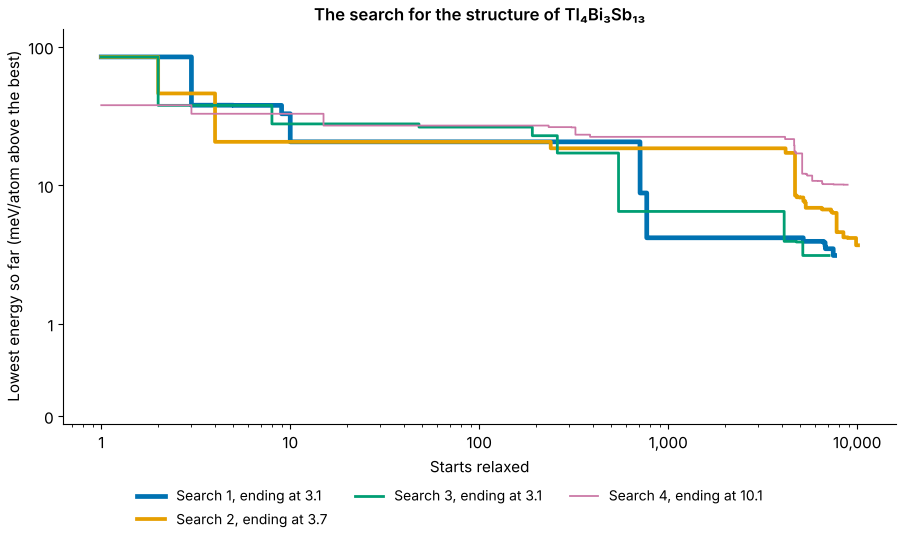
The lowest energy against the number of starts in 4 independent searches, which ended at 3.1, 3.7, 3.1 and 10.1 meV/atom above the lowest state. They were then merged, and 3,960 more starts, not shown, lowered it by 0.2 meV/atom. The energy axis is linear up to 1 meV/atom and logarithmic above.

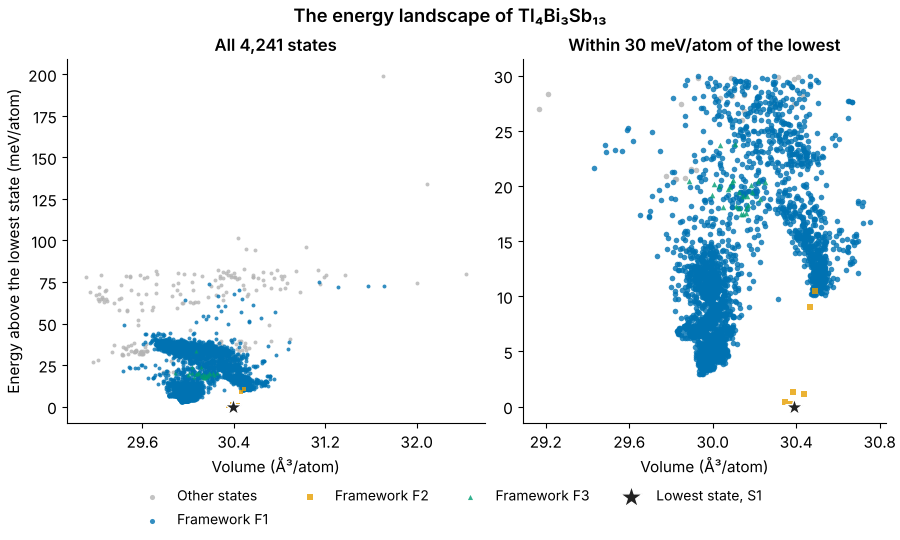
The energy and volume of the 4,241 states that the search relaxed fully, of which 2,735 lie within 30 meV/atom of the lowest. The lowest, S1, has space group Cm and 30.39 Å³/atom. Only the lower starts were followed to the end, so high states are under-counted. A framework's colour marks any state that loosely matches its geometry, in a cell of any size.

## The low-lying structures

S1, with 60 atoms in the cell that was calculated:
Cm; a 22.340, b 4.301, c 38.596, α 90.0, β 100.4, γ 90.0
Tl 2a 0.979 0.000 0.881
Tl 2a 0.956 0.000 0.127
Tl 2a 0.276 0.000 0.959
Tl 2a 0.334 0.000 0.881
Tl 2a 0.558 0.500 0.019
Tl 2a 0.614 0.500 0.126
Tl 2a 0.724 0.500 0.044
Tl 2a 0.166 0.500 0.983
Tl 2a 0.766 0.000 0.131
Tl 2a 0.835 0.000 0.034
Tl 2a 0.926 0.500 0.006
Tl 2a 0.008 0.500 0.079
Bi 2a 0.397 0.500 0.943
Bi 2a 0.016 0.500 0.946
Bi 2a 0.047 0.500 0.831
Bi 2a 0.123 0.000 0.917
Bi 2a 0.209 0.500 0.891
Bi 2a 0.852 0.500 0.100
Bi 2a 0.917 0.500 0.782
Bi 2a 0.056 0.500 0.187
Bi 2a 0.114 0.500 0.722
Sb 2a 0.818 0.500 0.484
Sb 2a 0.237 0.000 0.582
Sb 2a 0.324 0.500 0.680
Sb 2a 0.732 0.000 0.387
Sb 2a 0.646 0.500 0.289
Sb 2a 0.647 0.000 0.074
Sb 2a 0.194 0.500 0.622
Sb 2a 0.775 0.000 0.525
Sb 2a 0.189 0.000 0.427
Sb 2a 0.769 0.500 0.330
Sb 2a 0.684 0.000 0.230
Sb 2a 0.363 0.500 0.821
Sb 2a 0.985 0.000 0.484
Sb 2a 0.905 0.000 0.582
Sb 2a 0.988 0.500 0.679
Sb 2a 0.899 0.500 0.386
Sb 2a 0.811 0.000 0.289
Sb 2a 0.861 0.500 0.622
Sb 2a 0.942 0.500 0.525
Sb 2a 0.856 0.000 0.427
Sb 2a 0.936 0.000 0.329
Sb 2a 0.851 0.500 0.234
Sb 2a 0.151 0.500 0.484
Sb 2a 0.071 0.500 0.582
Sb 2a 0.160 0.000 0.679
Sb 2a 0.065 0.000 0.386
Sb 2a 0.980 0.500 0.289
Sb 2a 0.028 0.000 0.622
Sb 2a 0.109 0.000 0.525
Sb 2a 0.022 0.500 0.427
Sb 2a 0.104 0.500 0.329
Sb 2a 0.016 0.000 0.233
Sb 2a 0.205 0.000 0.820
Sb 2a 0.243 0.500 0.778
Sb 2a 0.729 0.500 0.191
Sb 2a 0.282 0.000 0.721
Sb 2a 0.893 0.000 0.194
Sb 2a 0.947 0.000 0.719
Sb 2a 0.080 0.000 0.784
Tl has 6 to 12 neighbours at 3.07–4.09 Å (uncounted ones from 3.90); Bi has 5 to 10 neighbours at 2.98–3.71 Å; Sb has 5 to 9 neighbours at 2.88–3.63 Å (uncounted ones from 3.52).
Volume 30.39 Å³/atom. Energy 0.0 meV/atom.

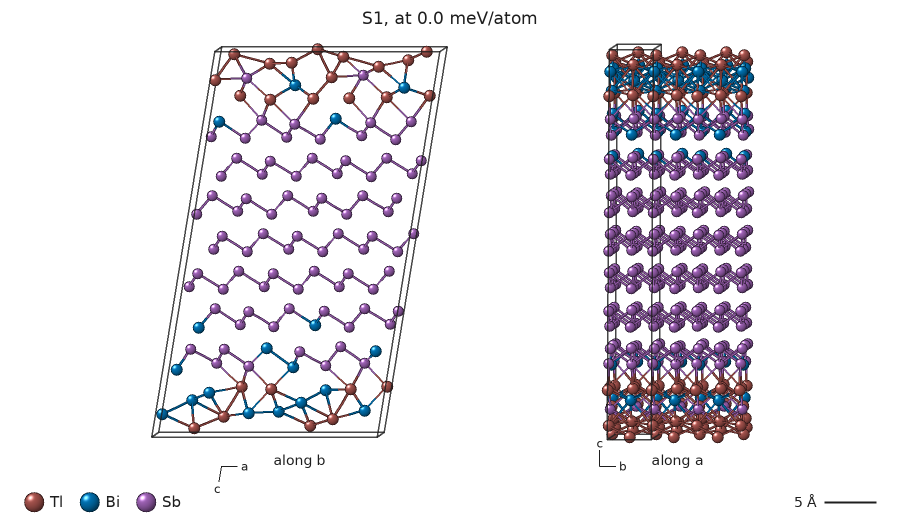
S1, at 0.0 meV/atom, seen along b (left) and along a (right), with its conventional cell outlined.

S2, with 60 atoms in the cell that was calculated:
Cm; a 22.339, b 4.290, c 38.701, α 90.0, β 100.7, γ 90.0
Tl 2a 0.975 0.000 0.881
Tl 2a 0.014 0.500 0.941
Tl 2a 0.954 0.000 0.129
Tl 2a 0.277 0.000 0.963
Tl 2a 0.344 0.000 0.877
Tl 2a 0.560 0.500 0.015
Tl 2a 0.611 0.500 0.127
Tl 2a 0.729 0.500 0.040
Tl 2a 0.764 0.000 0.132
Tl 2a 0.846 0.000 0.036
Tl 2a 0.229 0.500 0.891
Tl 2a 0.004 0.500 0.080
Bi 2a 0.646 0.000 0.072
Bi 2a 0.382 0.500 0.941
Bi 2a 0.036 0.500 0.830
Bi 2a 0.127 0.000 0.911
Bi 2a 0.159 0.500 0.972
Bi 2a 0.934 0.500 0.002
Bi 2a 0.850 0.500 0.102
Bi 2a 0.078 0.000 0.782
Bi 2a 0.054 0.500 0.188
Sb 2a 0.817 0.500 0.485
Sb 2a 0.237 0.000 0.583
Sb 2a 0.324 0.500 0.681
Sb 2a 0.730 0.000 0.388
Sb 2a 0.144 0.000 0.290
Sb 2a 0.194 0.500 0.623
Sb 2a 0.774 0.000 0.526
Sb 2a 0.187 0.000 0.428
Sb 2a 0.767 0.500 0.331
Sb 2a 0.682 0.000 0.232
Sb 2a 0.365 0.500 0.816
Sb 2a 0.984 0.000 0.485
Sb 2a 0.904 0.000 0.583
Sb 2a 0.990 0.500 0.680
Sb 2a 0.897 0.500 0.388
Sb 2a 0.809 0.000 0.291
Sb 2a 0.861 0.500 0.623
Sb 2a 0.941 0.500 0.526
Sb 2a 0.855 0.000 0.428
Sb 2a 0.934 0.000 0.331
Sb 2a 0.848 0.500 0.235
Sb 2a 0.150 0.500 0.485
Sb 2a 0.070 0.500 0.583
Sb 2a 0.158 0.000 0.681
Sb 2a 0.064 0.000 0.388
Sb 2a 0.978 0.500 0.290
Sb 2a 0.028 0.000 0.623
Sb 2a 0.108 0.000 0.526
Sb 2a 0.021 0.500 0.428
Sb 2a 0.102 0.500 0.330
Sb 2a 0.014 0.000 0.234
Sb 2a 0.206 0.000 0.821
Sb 2a 0.241 0.500 0.777
Sb 2a 0.726 0.500 0.192
Sb 2a 0.282 0.000 0.722
Sb 2a 0.914 0.500 0.779
Sb 2a 0.890 0.000 0.195
Sb 2a 0.948 0.000 0.721
Sb 2a 0.114 0.500 0.721
Tl has 6 to 12 neighbours at 3.12–3.93 Å (uncounted ones from 3.71); Bi has 5 to 10 neighbours at 2.99–3.77 Å; Sb has 5 or 6 neighbours at 2.89–3.41 Å.
Volume 30.38 Å³/atom. Energy +0.2 meV/atom.

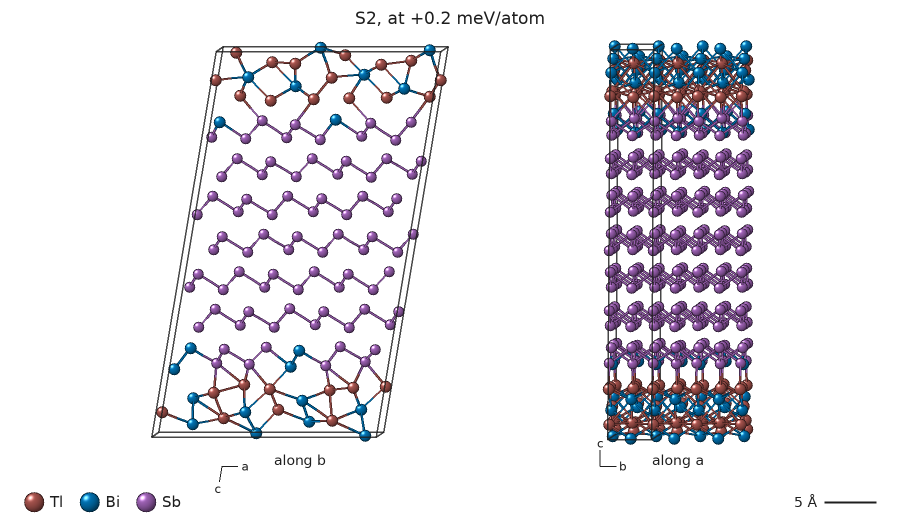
S2, at +0.2 meV/atom, seen along b (left) and along a (right), with its conventional cell outlined.

S3, with 60 atoms in the cell that was calculated:
Cm; a 22.368, b 4.296, c 38.568, α 90.0, β 100.7, γ 90.0
Tl 2a 0.027 0.000 0.118
Tl 2a 0.989 0.500 0.058
Tl 2a 0.041 0.000 0.874
Tl 2a 0.727 0.000 0.035
Tl 2a 0.658 0.000 0.123
Tl 2a 0.440 0.500 0.985
Tl 2a 0.386 0.500 0.876
Tl 2a 0.274 0.500 0.957
Tl 2a 0.242 0.000 0.870
Tl 2a 0.157 0.000 0.962
Tl 2a 0.774 0.500 0.108
Tl 2a 0.993 0.500 0.922
Bi 2a 0.623 0.500 0.059
Bi 2a 0.966 0.500 0.170
Bi 2a 0.875 0.000 0.088
Bi 2a 0.844 0.500 0.027
Bi 2a 0.071 0.500 0.998
Bi 2a 0.150 0.500 0.896
Bi 2a 0.112 0.000 0.808
Bi 2a 0.924 0.000 0.217
Bi 2a 0.945 0.500 0.812
Sb 2a 0.184 0.500 0.515
Sb 2a 0.764 0.000 0.417
Sb 2a 0.677 0.500 0.319
Sb 2a 0.270 0.000 0.612
Sb 2a 0.856 0.000 0.710
Sb 2a 0.355 0.000 0.930
Sb 2a 0.806 0.500 0.376
Sb 2a 0.226 0.000 0.474
Sb 2a 0.813 0.000 0.572
Sb 2a 0.233 0.500 0.669
Sb 2a 0.319 0.000 0.768
Sb 2a 0.636 0.500 0.183
Sb 2a 0.017 0.000 0.515
Sb 2a 0.097 0.000 0.417
Sb 2a 0.011 0.500 0.320
Sb 2a 0.103 0.500 0.613
Sb 2a 0.191 0.000 0.710
Sb 2a 0.139 0.500 0.376
Sb 2a 0.060 0.500 0.474
Sb 2a 0.146 0.000 0.572
Sb 2a 0.066 0.000 0.670
Sb 2a 0.153 0.500 0.764
Sb 2a 0.850 0.500 0.515
Sb 2a 0.930 0.500 0.417
Sb 2a 0.843 0.000 0.319
Sb 2a 0.937 0.000 0.612
Sb 2a 0.022 0.500 0.710
Sb 2a 0.973 0.000 0.376
Sb 2a 0.893 0.000 0.474
Sb 2a 0.979 0.500 0.572
Sb 2a 0.899 0.500 0.670
Sb 2a 0.984 0.000 0.767
Sb 2a 0.795 0.000 0.178
Sb 2a 0.760 0.500 0.222
Sb 2a 0.274 0.500 0.808
Sb 2a 0.719 0.000 0.278
Sb 2a 0.087 0.500 0.221
Sb 2a 0.053 0.000 0.279
Sb 2a 0.887 0.500 0.279
Tl has 6 to 12 neighbours at 3.10–3.98 Å (uncounted ones from 3.83); Bi has 5 to 10 neighbours at 2.98–3.83 Å (uncounted ones from 3.80); Sb has 6 or 8 neighbours at 2.89–3.42 Å.
Volume 30.35 Å³/atom. Energy +0.5 meV/atom.

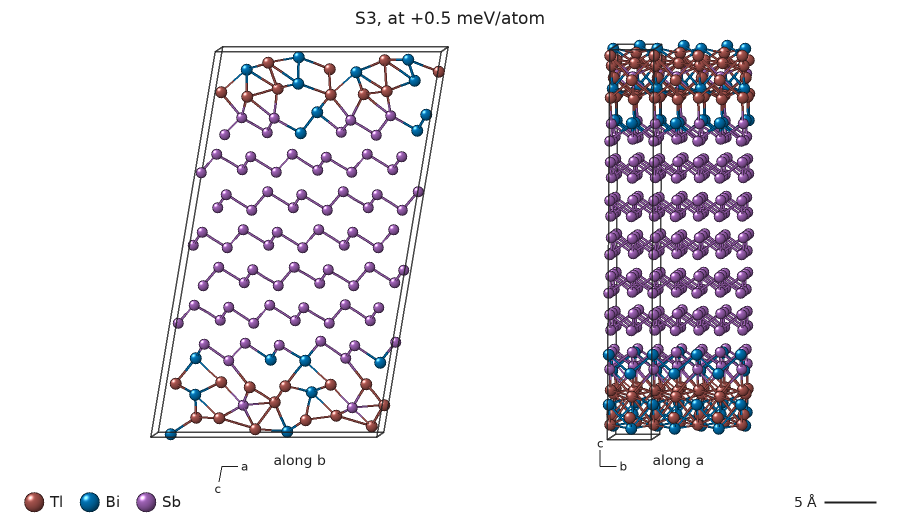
S3, at +0.5 meV/atom, seen along b (left) and along a (right), with its conventional cell outlined.

S4, with 60 atoms in the cell that was calculated:
Cm; a 22.328, b 4.296, c 38.716, α 90.0, β 100.4, γ 90.0
Tl 2a 0.974 0.000 0.880
Tl 2a 0.009 0.500 0.943
Tl 2a 0.957 0.000 0.128
Tl 2a 0.272 0.000 0.954
Tl 2a 0.335 0.000 0.879
Tl 2a 0.553 0.500 0.014
Tl 2a 0.613 0.500 0.123
Tl 2a 0.721 0.500 0.040
Tl 2a 0.160 0.500 0.978
Tl 2a 0.769 0.000 0.126
Tl 2a 0.825 0.000 0.027
Tl 2a 0.919 0.500 0.004
Bi 2a 0.392 0.500 0.941
Bi 2a 0.037 0.500 0.826
Bi 2a 0.017 0.000 0.233
Bi 2a 0.118 0.000 0.912
Bi 2a 0.203 0.500 0.888
Bi 2a 0.854 0.500 0.093
Bi 2a 0.009 0.500 0.076
Bi 2a 0.729 0.500 0.191
Bi 2a 0.059 0.500 0.186
Sb 2a 0.818 0.500 0.487
Sb 2a 0.238 0.000 0.585
Sb 2a 0.324 0.500 0.682
Sb 2a 0.732 0.000 0.390
Sb 2a 0.647 0.500 0.292
Sb 2a 0.643 0.000 0.069
Sb 2a 0.195 0.500 0.625
Sb 2a 0.776 0.000 0.527
Sb 2a 0.189 0.000 0.430
Sb 2a 0.770 0.500 0.333
Sb 2a 0.682 0.000 0.233
Sb 2a 0.364 0.500 0.817
Sb 2a 0.985 0.000 0.487
Sb 2a 0.905 0.000 0.585
Sb 2a 0.990 0.500 0.682
Sb 2a 0.899 0.500 0.390
Sb 2a 0.811 0.000 0.292
Sb 2a 0.862 0.500 0.625
Sb 2a 0.942 0.500 0.527
Sb 2a 0.856 0.000 0.430
Sb 2a 0.936 0.000 0.332
Sb 2a 0.853 0.500 0.236
Sb 2a 0.152 0.500 0.487
Sb 2a 0.071 0.500 0.585
Sb 2a 0.157 0.000 0.682
Sb 2a 0.066 0.000 0.389
Sb 2a 0.980 0.500 0.293
Sb 2a 0.028 0.000 0.625
Sb 2a 0.109 0.000 0.527
Sb 2a 0.023 0.500 0.430
Sb 2a 0.104 0.500 0.332
Sb 2a 0.201 0.000 0.820
Sb 2a 0.240 0.500 0.777
Sb 2a 0.281 0.000 0.722
Sb 2a 0.912 0.500 0.779
Sb 2a 0.888 0.000 0.195
Sb 2a 0.948 0.000 0.722
Sb 2a 0.078 0.000 0.781
Sb 2a 0.114 0.500 0.723
Tl has 6 to 12 neighbours at 3.10–4.15 Å (uncounted ones from 3.95); Bi has 5 to 9 neighbours at 2.98–3.65 Å (uncounted ones from 3.71); Sb has 5 to 9 neighbours at 2.89–3.59 Å.
Volume 30.44 Å³/atom. Energy +1.2 meV/atom.

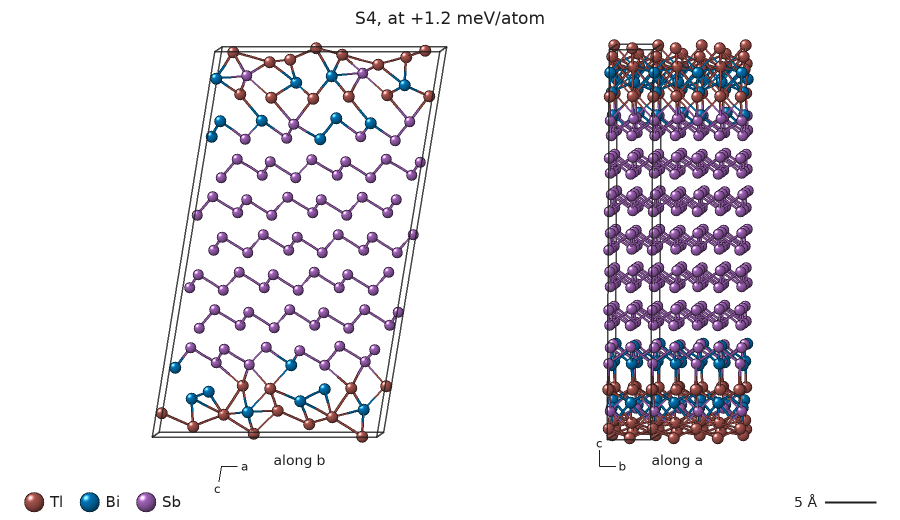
S4, at +1.2 meV/atom, seen along b (left) and along a (right), with its conventional cell outlined.

S5, with 60 atoms in the cell that was calculated:
Cm; a 22.284, b 4.301, c 38.659, α 90.0, β 100.2, γ 90.0
Tl 2a 0.014 0.000 0.124
Tl 2a 0.032 0.000 0.873
Tl 2a 0.720 0.000 0.041
Tl 2a 0.666 0.000 0.122
Tl 2a 0.444 0.500 0.987
Tl 2a 0.382 0.500 0.881
Tl 2a 0.266 0.500 0.957
Tl 2a 0.830 0.500 0.020
Tl 2a 0.243 0.000 0.875
Tl 2a 0.148 0.000 0.957
Tl 2a 0.075 0.500 0.000
Tl 2a 0.994 0.500 0.926
Bi 2a 0.600 0.500 0.062
Bi 2a 0.981 0.500 0.059
Bi 2a 0.982 0.000 0.769
Bi 2a 0.874 0.000 0.085
Bi 2a 0.785 0.500 0.109
Bi 2a 0.143 0.500 0.893
Bi 2a 0.271 0.500 0.808
Bi 2a 0.114 0.000 0.809
Bi 2a 0.937 0.500 0.815
Sb 2a 0.183 0.500 0.514
Sb 2a 0.763 0.000 0.416
Sb 2a 0.677 0.500 0.318
Sb 2a 0.268 0.000 0.611
Sb 2a 0.354 0.500 0.709
Sb 2a 0.356 0.000 0.936
Sb 2a 0.806 0.500 0.376
Sb 2a 0.226 0.000 0.473
Sb 2a 0.811 0.000 0.571
Sb 2a 0.230 0.500 0.668
Sb 2a 0.317 0.000 0.766
Sb 2a 0.637 0.500 0.182
Sb 2a 0.016 0.000 0.514
Sb 2a 0.097 0.000 0.416
Sb 2a 0.011 0.500 0.319
Sb 2a 0.102 0.500 0.611
Sb 2a 0.188 0.000 0.709
Sb 2a 0.140 0.500 0.376
Sb 2a 0.059 0.500 0.473
Sb 2a 0.145 0.000 0.571
Sb 2a 0.064 0.000 0.668
Sb 2a 0.148 0.500 0.763
Sb 2a 0.966 0.500 0.179
Sb 2a 0.849 0.500 0.514
Sb 2a 0.930 0.500 0.416
Sb 2a 0.844 0.000 0.318
Sb 2a 0.935 0.000 0.611
Sb 2a 0.020 0.500 0.708
Sb 2a 0.973 0.000 0.376
Sb 2a 0.892 0.000 0.473
Sb 2a 0.978 0.500 0.571
Sb 2a 0.896 0.500 0.668
Sb 2a 0.800 0.000 0.180
Sb 2a 0.761 0.500 0.222
Sb 2a 0.721 0.000 0.278
Sb 2a 0.089 0.500 0.221
Sb 2a 0.054 0.000 0.278
Sb 2a 0.925 0.000 0.220
Sb 2a 0.888 0.500 0.278
Tl has 7 to 12 neighbours at 3.10–3.99 Å (uncounted ones from 3.92); Bi has 5 to 10 neighbours at 2.97–3.85 Å (uncounted ones from 3.70); Sb has 5 to 9 neighbours at 2.91–3.45 Å.
Volume 30.39 Å³/atom. Energy +1.4 meV/atom.

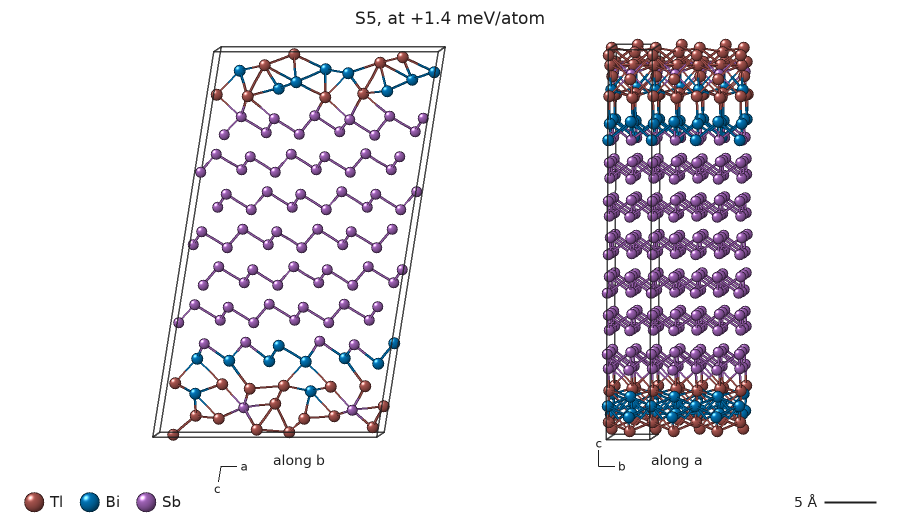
S5, at +1.4 meV/atom, seen along b (left) and along a (right), with its conventional cell outlined.

S6, with 40 atoms in the cell that was calculated:
P1; a 8.687, b 9.068, c 15.212, α 87.9, β 89.5, γ 89.7
Tl 0.357 0.442 0.209
Tl 0.715 0.301 0.201
Tl 0.955 0.561 0.219
Tl 0.092 0.206 0.211
Tl 0.862 0.940 0.205
Tl 0.219 0.797 0.204
Tl 0.449 0.064 0.214
Tl 0.596 0.704 0.207
Bi 0.652 0.482 0.394
Bi 0.147 0.510 0.023
Bi 0.656 0.979 0.395
Bi 0.152 0.981 0.393
Bi 0.647 0.011 0.023
Bi 0.151 0.016 0.023
Sb 0.907 0.752 0.412
Sb 0.902 0.726 0.604
Sb 0.901 0.267 0.814
Sb 0.155 0.479 0.400
Sb 0.153 0.510 0.610
Sb 0.650 0.483 0.808
Sb 0.653 0.510 0.611
Sb 0.150 0.483 0.806
Sb 0.911 0.262 0.413
Sb 0.903 0.228 0.604
Sb 0.402 0.732 0.003
Sb 0.399 0.242 0.007
Sb 0.650 0.516 0.020
Sb 0.900 0.766 0.814
Sb 0.400 0.258 0.414
Sb 0.401 0.227 0.605
Sb 0.401 0.766 0.812
Sb 0.653 0.012 0.610
Sb 0.150 0.981 0.807
Sb 0.153 0.011 0.611
Sb 0.650 0.983 0.806
Sb 0.404 0.754 0.411
Sb 0.402 0.726 0.602
Sb 0.896 0.239 0.005
Sb 0.892 0.734 0.005
Sb 0.401 0.267 0.815
Tl has 9 to 11 neighbours at 3.15–3.79 Å (uncounted ones from 3.79); Bi has 7 neighbours at 2.99–3.46 Å; Sb has 5 to 7 neighbours at 2.90–3.55 Å (uncounted ones from 3.55).
Volume 29.94 Å³/atom. Energy +2.9 meV/atom.

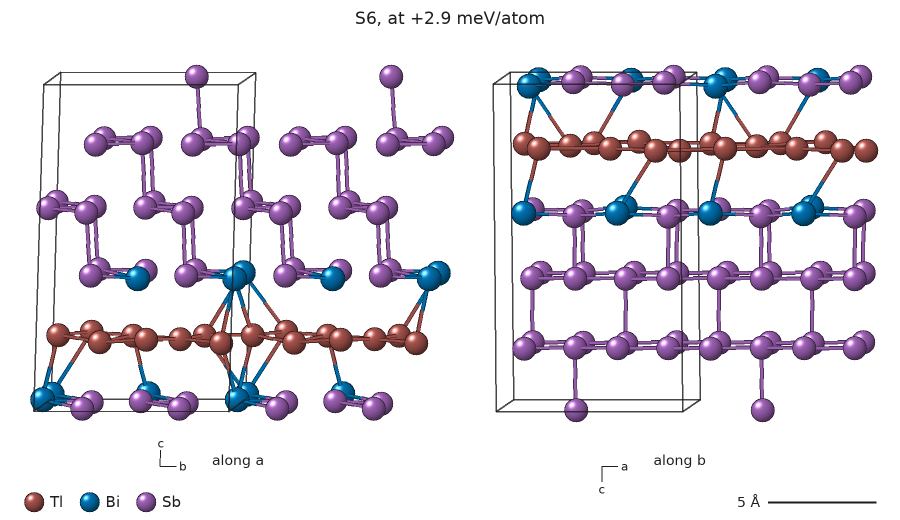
S6, at +2.9 meV/atom, seen along a (left) and along b (right), with its conventional cell outlined.

S7, with 60 atoms in the cell that was calculated:
P1; a 9.070, b 13.777, c 16.275, α 99.5, β 104.2, γ 108.9
Tl 0.870 0.195 0.996
Tl 0.520 0.767 0.003
Tl 0.198 0.372 0.997
Tl 0.506 0.273 0.989
Tl 0.204 0.863 0.996
Tl 0.856 0.435 0.003
Tl 0.528 0.037 0.994
Tl 0.838 0.941 0.989
Tl 0.544 0.527 0.999
Tl 0.190 0.107 0.007
Tl 0.861 0.705 0.994
Tl 0.169 0.611 0.993
Bi 0.625 0.966 0.183
Bi 0.246 0.504 0.812
Bi 0.459 0.629 0.183
Bi 0.073 0.168 0.813
Bi 0.958 0.630 0.184
Bi 0.790 0.295 0.182
Bi 0.406 0.835 0.812
Bi 0.126 0.963 0.182
Bi 0.737 0.501 0.811
Sb 0.800 0.035 0.399
Sb 0.901 0.098 0.595
Sb 0.827 0.804 0.201
Sb 0.927 0.865 0.392
Sb 0.772 0.267 0.602
Sb 0.371 0.327 0.793
Sb 0.329 0.804 0.200
Sb 0.427 0.865 0.391
Sb 0.273 0.267 0.602
Sb 0.865 0.325 0.794
Sb 0.633 0.702 0.400
Sb 0.066 0.432 0.596
Sb 0.133 0.702 0.399
Sb 0.234 0.764 0.595
Sb 0.577 0.168 0.807
Sb 0.164 0.467 0.202
Sb 0.261 0.532 0.394
Sb 0.107 0.934 0.603
Sb 0.701 0.998 0.792
Sb 0.658 0.468 0.200
Sb 0.758 0.531 0.391
Sb 0.606 0.934 0.601
Sb 0.202 0.993 0.794
Sb 0.966 0.368 0.400
Sb 0.402 0.098 0.597
Sb 0.294 0.299 0.187
Sb 0.464 0.368 0.398
Sb 0.567 0.431 0.594
Sb 0.911 0.836 0.808
Sb 0.492 0.139 0.201
Sb 0.592 0.199 0.392
Sb 0.441 0.602 0.603
Sb 0.031 0.665 0.792
Sb 0.004 0.141 0.201
Sb 0.094 0.199 0.392
Sb 0.938 0.601 0.601
Sb 0.544 0.664 0.795
Sb 0.299 0.035 0.400
Sb 0.736 0.766 0.597
Tl has 9 to 11 neighbours at 3.14–3.81 Å (uncounted ones from 3.79); Bi has 7 neighbours at 2.99–3.46 Å; Sb has 5 to 7 neighbours at 2.89–3.55 Å (uncounted ones from 3.55).
Volume 29.95 Å³/atom. Energy +2.9 meV/atom.

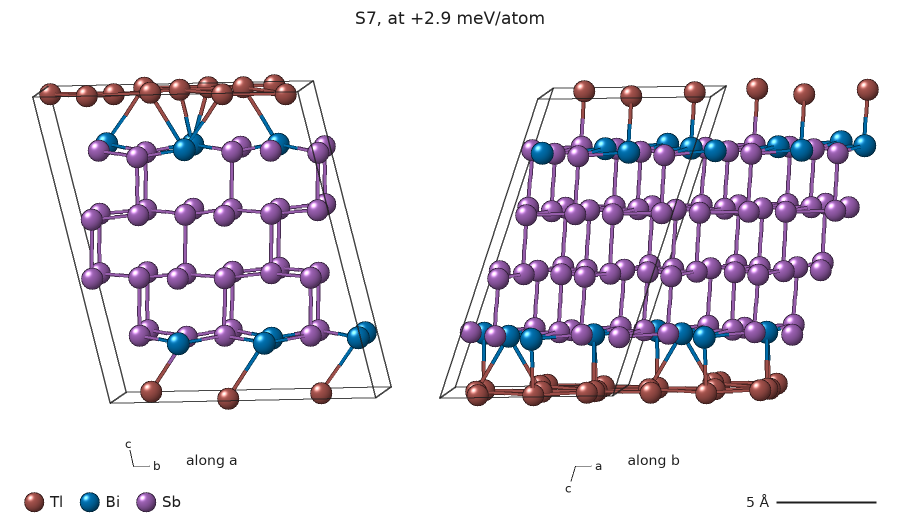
S7, at +2.9 meV/atom, seen along a (left) and along b (right), with its conventional cell outlined.

S8, with 40 atoms in the cell that was calculated:
P1; a 6.296, b 12.531, c 15.211, α 88.8, β 88.2, γ 87.5
Tl 0.002 0.253 0.009
Tl 0.779 0.008 0.014
Tl 0.502 0.243 0.010
Tl 0.281 0.992 0.001
Tl 0.988 0.757 0.012
Tl 0.779 0.503 0.016
Tl 0.490 0.738 0.007
Tl 0.279 0.489 0.001
Bi 0.165 0.635 0.821
Bi 0.635 0.863 0.194
Bi 0.144 0.615 0.193
Bi 0.667 0.882 0.825
Bi 0.144 0.115 0.195
Bi 0.669 0.381 0.823
Sb 0.668 0.880 0.411
Sb 0.638 0.867 0.607
Sb 0.171 0.134 0.818
Sb 0.667 0.624 0.212
Sb 0.633 0.613 0.403
Sb 0.673 0.134 0.614
Sb 0.142 0.875 0.805
Sb 0.161 0.875 0.212
Sb 0.133 0.863 0.403
Sb 0.173 0.884 0.614
Sb 0.631 0.121 0.806
Sb 0.168 0.630 0.410
Sb 0.138 0.118 0.609
Sb 0.633 0.363 0.198
Sb 0.670 0.379 0.408
Sb 0.668 0.132 0.214
Sb 0.633 0.114 0.406
Sb 0.673 0.634 0.613
Sb 0.144 0.367 0.803
Sb 0.173 0.375 0.210
Sb 0.134 0.363 0.402
Sb 0.174 0.383 0.612
Sb 0.641 0.621 0.805
Sb 0.169 0.130 0.412
Sb 0.138 0.617 0.606
Sb 0.638 0.367 0.605
Tl has 9 to 12 neighbours at 3.15–3.82 Å (uncounted ones from 3.83); Bi has 7 neighbours at 2.99–3.46 Å; Sb has 5 to 7 neighbours at 2.89–3.55 Å (uncounted ones from 3.56).
Volume 29.95 Å³/atom. Energy +2.9 meV/atom.

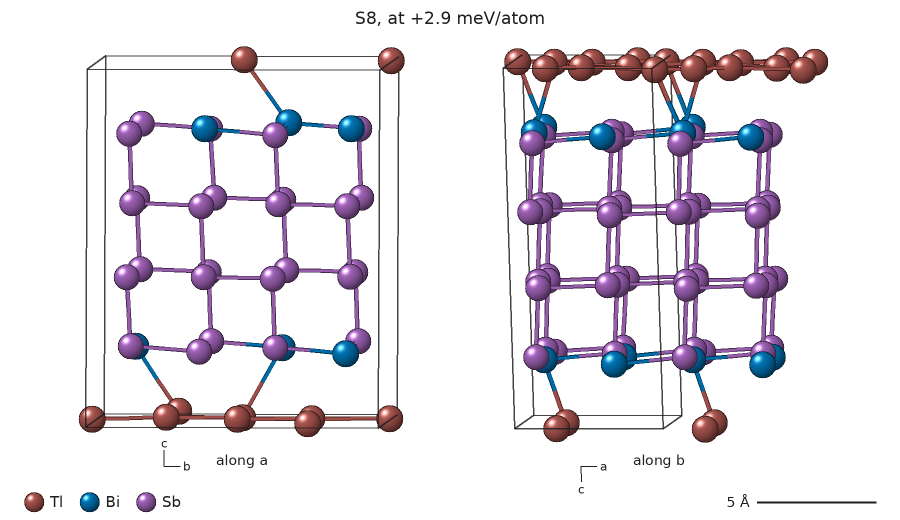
S8, at +2.9 meV/atom, seen along a (left) and along b (right), with its conventional cell outlined.

S9, with 40 atoms in the cell that was calculated:
P1; a 8.681, b 9.076, c 15.209, α 88.1, β 89.7, γ 89.7
Tl 0.356 0.439 0.201
Tl 0.716 0.295 0.206
Tl 0.952 0.559 0.210
Tl 0.093 0.203 0.212
Tl 0.856 0.939 0.207
Tl 0.216 0.795 0.207
Tl 0.452 0.059 0.217
Tl 0.593 0.702 0.211
Bi 0.154 0.479 0.396
Bi 0.650 0.479 0.393
Bi 0.653 0.513 0.024
Bi 0.150 0.981 0.394
Bi 0.649 0.016 0.022
Bi 0.152 0.015 0.025
Sb 0.897 0.758 0.412
Sb 0.901 0.727 0.604
Sb 0.902 0.268 0.814
Sb 0.152 0.512 0.610
Sb 0.650 0.484 0.806
Sb 0.652 0.510 0.611
Sb 0.150 0.484 0.808
Sb 0.903 0.254 0.412
Sb 0.901 0.226 0.604
Sb 0.393 0.733 0.005
Sb 0.398 0.244 0.006
Sb 0.149 0.515 0.018
Sb 0.902 0.767 0.814
Sb 0.404 0.251 0.412
Sb 0.401 0.226 0.604
Sb 0.401 0.767 0.813
Sb 0.654 0.979 0.400
Sb 0.652 0.010 0.609
Sb 0.150 0.984 0.806
Sb 0.152 0.010 0.611
Sb 0.650 0.982 0.807
Sb 0.410 0.761 0.413
Sb 0.401 0.727 0.605
Sb 0.900 0.240 0.005
Sb 0.905 0.737 0.005
Sb 0.401 0.268 0.814
Tl has 9 to 11 neighbours at 3.14–3.80 Å (uncounted ones from 3.82); Bi has 7 neighbours at 2.99–3.47 Å; Sb has 6 or 7 neighbours at 2.90–3.55 Å (uncounted ones from 3.57).
Volume 29.94 Å³/atom. Energy +3.0 meV/atom.

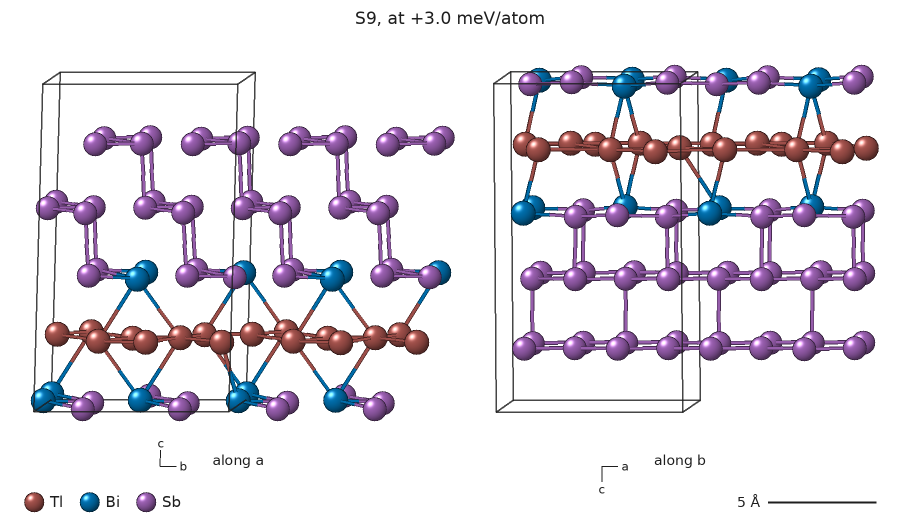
S9, at +3.0 meV/atom, seen along a (left) and along b (right), with its conventional cell outlined.

S10, with 60 atoms in the cell that was calculated:
P1; a 9.067, b 13.784, c 16.259, α 99.5, β 104.1, γ 108.9
Tl 0.798 0.196 0.000
Tl 0.448 0.763 0.000
Tl 0.120 0.366 0.991
Tl 0.436 0.271 0.993
Tl 0.137 0.857 0.000
Tl 0.781 0.433 0.001
Tl 0.453 0.033 0.991
Tl 0.764 0.942 0.993
Tl 0.470 0.527 0.004
Tl 0.114 0.096 0.001
Tl 0.787 0.703 0.991
Tl 0.103 0.606 0.996
Bi 0.175 0.501 0.810
Bi 0.565 0.965 0.181
Bi 0.007 0.167 0.811
Bi 0.057 0.963 0.183
Bi 0.896 0.631 0.182
Bi 0.338 0.834 0.811
Bi 0.843 0.837 0.810
Bi 0.230 0.299 0.181
Bi 0.671 0.500 0.811
Sb 0.727 0.299 0.186
Sb 0.898 0.367 0.396
Sb 0.834 0.097 0.593
Sb 0.931 0.139 0.200
Sb 0.028 0.199 0.391
Sb 0.706 0.267 0.601
Sb 0.305 0.327 0.793
Sb 0.438 0.142 0.200
Sb 0.530 0.199 0.392
Sb 0.208 0.267 0.602
Sb 0.797 0.323 0.793
Sb 0.734 0.035 0.399
Sb 0.000 0.431 0.594
Sb 0.235 0.035 0.398
Sb 0.167 0.764 0.594
Sb 0.507 0.168 0.807
Sb 0.271 0.801 0.201
Sb 0.363 0.865 0.392
Sb 0.041 0.934 0.602
Sb 0.632 0.999 0.792
Sb 0.760 0.803 0.200
Sb 0.861 0.865 0.391
Sb 0.540 0.934 0.601
Sb 0.143 0.996 0.793
Sb 0.068 0.702 0.399
Sb 0.337 0.098 0.596
Sb 0.392 0.630 0.186
Sb 0.565 0.700 0.396
Sb 0.501 0.431 0.594
Sb 0.601 0.468 0.201
Sb 0.695 0.532 0.392
Sb 0.373 0.600 0.601
Sb 0.969 0.661 0.793
Sb 0.101 0.474 0.200
Sb 0.195 0.532 0.391
Sb 0.873 0.600 0.602
Sb 0.472 0.661 0.793
Sb 0.401 0.368 0.399
Sb 0.667 0.764 0.594
Tl has 9 to 11 neighbours at 3.14–3.78 Å (uncounted ones from 3.80); Bi has 7 neighbours at 2.98–3.48 Å; Sb has 6 or 7 neighbours at 2.89–3.56 Å (uncounted ones from 3.57).
Volume 29.95 Å³/atom. Energy +3.0 meV/atom.

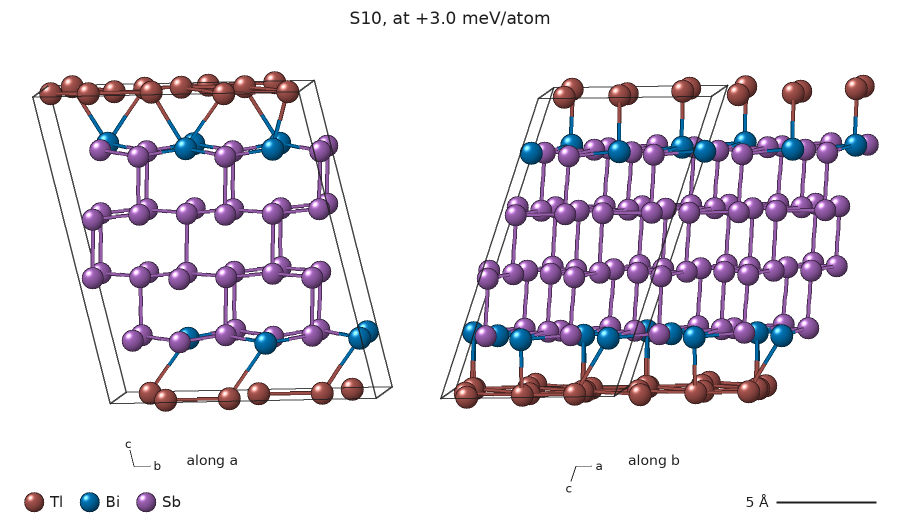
S10, at +3.0 meV/atom, seen along a (left) and along b (right), with its conventional cell outlined.

S11, with 60 atoms in the cell that was calculated:
P1; a 9.065, b 13.783, c 16.263, α 99.5, β 104.1, γ 108.9
Tl 0.805 0.195 0.997
Tl 0.454 0.768 0.002
Tl 0.126 0.370 0.992
Tl 0.438 0.274 0.990
Tl 0.138 0.861 0.997
Tl 0.788 0.434 0.003
Tl 0.461 0.038 0.993
Tl 0.772 0.940 0.989
Tl 0.475 0.531 0.004
Tl 0.122 0.101 0.003
Tl 0.793 0.704 0.993
Tl 0.108 0.610 0.998
Bi 0.725 0.297 0.182
Bi 0.178 0.503 0.811
Bi 0.563 0.965 0.182
Bi 0.005 0.168 0.812
Bi 0.058 0.962 0.183
Bi 0.895 0.632 0.183
Bi 0.339 0.835 0.812
Bi 0.230 0.299 0.183
Bi 0.670 0.501 0.813
Sb 0.900 0.368 0.399
Sb 0.833 0.098 0.594
Sb 0.932 0.137 0.200
Sb 0.028 0.199 0.392
Sb 0.705 0.267 0.602
Sb 0.303 0.328 0.793
Sb 0.429 0.138 0.201
Sb 0.527 0.198 0.392
Sb 0.206 0.267 0.602
Sb 0.797 0.324 0.793
Sb 0.733 0.035 0.399
Sb 0.000 0.432 0.596
Sb 0.233 0.035 0.399
Sb 0.166 0.764 0.595
Sb 0.508 0.167 0.807
Sb 0.269 0.801 0.201
Sb 0.362 0.865 0.393
Sb 0.039 0.934 0.602
Sb 0.633 0.998 0.792
Sb 0.758 0.803 0.200
Sb 0.859 0.865 0.392
Sb 0.539 0.934 0.601
Sb 0.134 0.992 0.793
Sb 0.067 0.702 0.400
Sb 0.335 0.098 0.597
Sb 0.395 0.632 0.187
Sb 0.565 0.701 0.398
Sb 0.500 0.431 0.595
Sb 0.842 0.835 0.806
Sb 0.596 0.472 0.201
Sb 0.693 0.532 0.392
Sb 0.374 0.602 0.603
Sb 0.964 0.665 0.793
Sb 0.104 0.476 0.202
Sb 0.196 0.533 0.393
Sb 0.871 0.601 0.601
Sb 0.476 0.663 0.794
Sb 0.400 0.369 0.400
Sb 0.669 0.765 0.596
Tl has 9 to 11 neighbours at 3.15–3.82 Å (uncounted ones from 3.79); Bi has 7 neighbours at 2.98–3.47 Å; Sb has 5 to 7 neighbours at 2.89–3.55 Å (uncounted ones from 3.54).
Volume 29.95 Å³/atom. Energy +3.0 meV/atom.

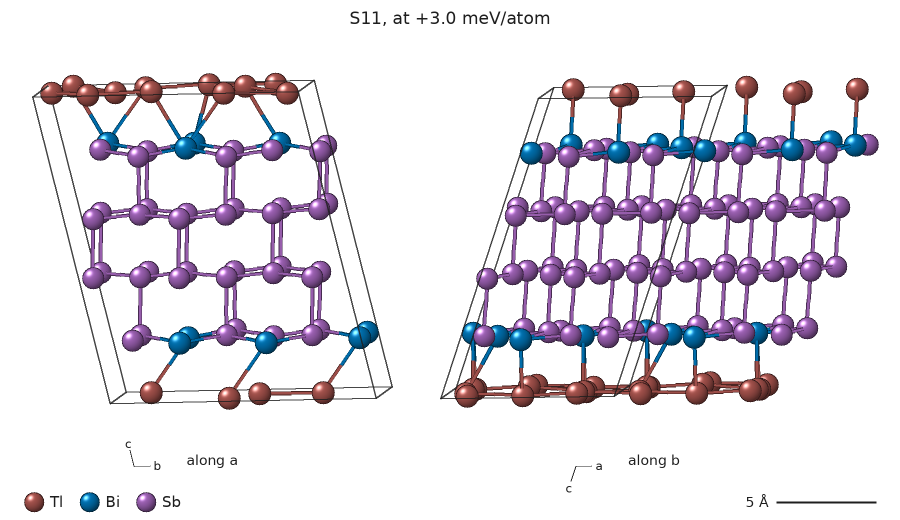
S11, at +3.0 meV/atom, seen along a (left) and along b (right), with its conventional cell outlined.

S12, with 60 atoms in the cell that was calculated:
P1; a 9.081, b 13.768, c 16.290, α 99.6, β 104.3, γ 109.0
Tl 0.599 0.859 0.001
Tl 0.244 0.429 0.002
Tl 0.919 0.029 0.992
Tl 0.229 0.938 0.995
Tl 0.935 0.524 0.000
Tl 0.574 0.097 0.998
Tl 0.250 0.701 0.992
Tl 0.560 0.606 0.996
Tl 0.268 0.191 0.001
Tl 0.908 0.766 0.002
Tl 0.584 0.364 0.989
Tl 0.896 0.271 0.995
Bi 0.362 0.633 0.185
Bi 0.147 0.503 0.810
Bi 0.192 0.294 0.183
Bi 0.980 0.172 0.813
Bi 0.693 0.296 0.183
Bi 0.524 0.962 0.183
Bi 0.314 0.839 0.812
Bi 0.859 0.628 0.182
Bi 0.645 0.506 0.813
Sb 0.536 0.702 0.400
Sb 0.804 0.099 0.595
Sb 0.561 0.469 0.200
Sb 0.662 0.532 0.392
Sb 0.674 0.268 0.601
Sb 0.279 0.330 0.794
Sb 0.066 0.471 0.202
Sb 0.163 0.532 0.393
Sb 0.177 0.268 0.603
Sb 0.765 0.326 0.793
Sb 0.369 0.369 0.400
Sb 0.969 0.432 0.596
Sb 0.868 0.368 0.399
Sb 0.137 0.765 0.595
Sb 0.477 0.167 0.806
Sb 0.898 0.132 0.201
Sb 0.996 0.198 0.393
Sb 0.010 0.935 0.602
Sb 0.609 0.000 0.793
Sb 0.394 0.136 0.201
Sb 0.494 0.198 0.392
Sb 0.510 0.935 0.602
Sb 0.102 0.994 0.794
Sb 0.702 0.035 0.400
Sb 0.305 0.099 0.597
Sb 0.031 0.966 0.188
Sb 0.200 0.035 0.398
Sb 0.471 0.432 0.595
Sb 0.812 0.836 0.807
Sb 0.224 0.804 0.200
Sb 0.328 0.865 0.391
Sb 0.344 0.602 0.603
Sb 0.939 0.668 0.794
Sb 0.741 0.808 0.202
Sb 0.831 0.866 0.394
Sb 0.842 0.602 0.602
Sb 0.444 0.665 0.794
Sb 0.035 0.702 0.400
Sb 0.640 0.767 0.598
Tl has 9 to 11 neighbours at 3.14–3.79 Å (uncounted ones from 3.81); Bi has 7 neighbours at 2.99–3.46 Å; Sb has 5 to 7 neighbours at 2.89–3.56 Å (uncounted ones from 3.56).
Volume 29.95 Å³/atom. Energy +3.1 meV/atom.

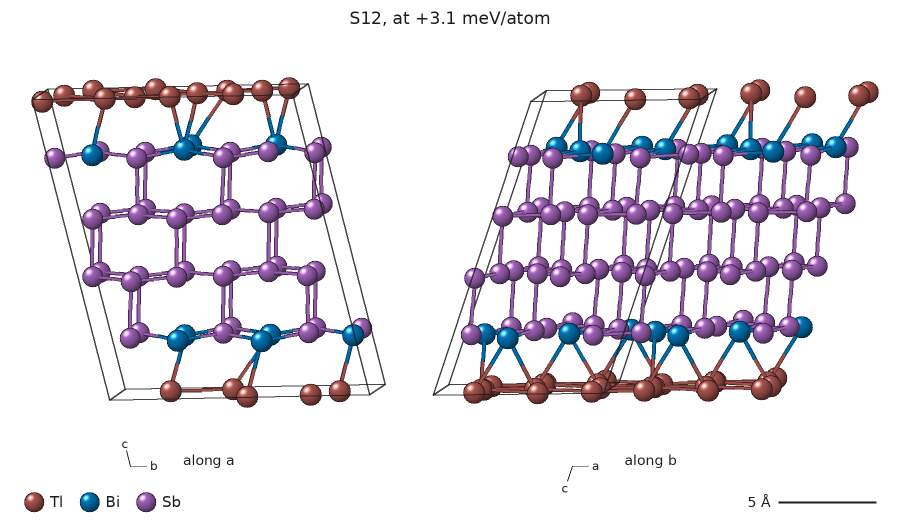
S12, at +3.1 meV/atom, seen along a (left) and along b (right), with its conventional cell outlined.

S13, with 20 atoms in the cell that was calculated:
P1; a 6.268, b 6.296, c 15.216, α 88.0, β 88.8, γ 87.5
Tl 0.416 0.001 0.997
Tl 0.919 0.216 0.004
Tl 0.384 0.503 0.994
Tl 0.889 0.719 0.989
Bi 0.134 0.840 0.183
Bi 0.631 0.344 0.183
Bi 0.668 0.360 0.813
Sb 0.163 0.869 0.400
Sb 0.638 0.337 0.595
Sb 0.175 0.872 0.808
Sb 0.656 0.868 0.201
Sb 0.629 0.835 0.392
Sb 0.171 0.372 0.603
Sb 0.637 0.838 0.793
Sb 0.152 0.365 0.202
Sb 0.129 0.333 0.393
Sb 0.671 0.872 0.601
Sb 0.149 0.332 0.794
Sb 0.662 0.369 0.400
Sb 0.138 0.837 0.598
Tl has 9 to 11 neighbours at 3.15–3.78 Å (uncounted ones from 3.82); Bi has 7 neighbours at 2.99–3.47 Å; Sb has 6 or 7 neighbours at 2.89–3.55 Å (uncounted ones from 3.63).
Volume 29.97 Å³/atom. Energy +3.1 meV/atom.

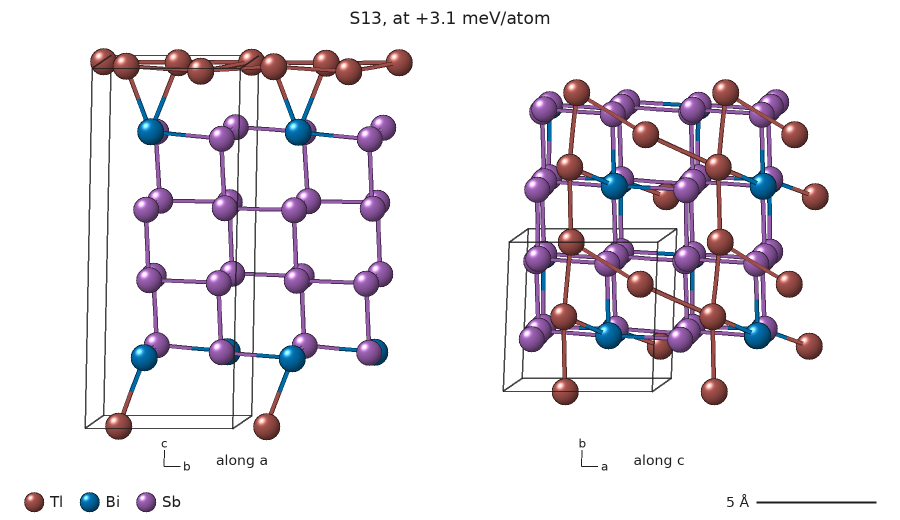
S13, at +3.1 meV/atom, seen along a (left) and along c (right), with its conventional cell outlined.

S14, with 40 atoms in the cell that was calculated:
P1; a 8.688, b 9.065, c 15.215, α 87.9, β 89.5, γ 89.7
Tl 0.353 0.437 0.207
Tl 0.714 0.292 0.206
Tl 0.950 0.556 0.217
Tl 0.091 0.196 0.215
Tl 0.855 0.934 0.203
Tl 0.212 0.795 0.208
Tl 0.447 0.059 0.213
Tl 0.589 0.702 0.211
Bi 0.652 0.480 0.394
Bi 0.147 0.513 0.023
Bi 0.651 0.514 0.024
Bi 0.655 0.982 0.394
Bi 0.647 0.013 0.022
Bi 0.151 0.014 0.023
Sb 0.912 0.758 0.412
Sb 0.902 0.728 0.604
Sb 0.901 0.268 0.814
Sb 0.155 0.480 0.398
Sb 0.153 0.511 0.609
Sb 0.650 0.485 0.806
Sb 0.653 0.513 0.610
Sb 0.150 0.484 0.806
Sb 0.912 0.260 0.413
Sb 0.903 0.228 0.604
Sb 0.397 0.739 0.005
Sb 0.397 0.243 0.005
Sb 0.901 0.768 0.814
Sb 0.399 0.257 0.412
Sb 0.401 0.228 0.604
Sb 0.400 0.768 0.813
Sb 0.653 0.013 0.610
Sb 0.150 0.984 0.806
Sb 0.153 0.978 0.397
Sb 0.153 0.011 0.609
Sb 0.650 0.984 0.806
Sb 0.399 0.760 0.413
Sb 0.401 0.728 0.604
Sb 0.897 0.239 0.005
Sb 0.897 0.742 0.005
Sb 0.401 0.269 0.814
Tl has 9 to 11 neighbours at 3.14–3.83 Å (uncounted ones from 3.78); Bi has 7 neighbours at 2.99–3.44 Å; Sb has 5 to 7 neighbours at 2.90–3.55 Å (uncounted ones from 3.55).
Volume 29.93 Å³/atom. Energy +3.2 meV/atom.

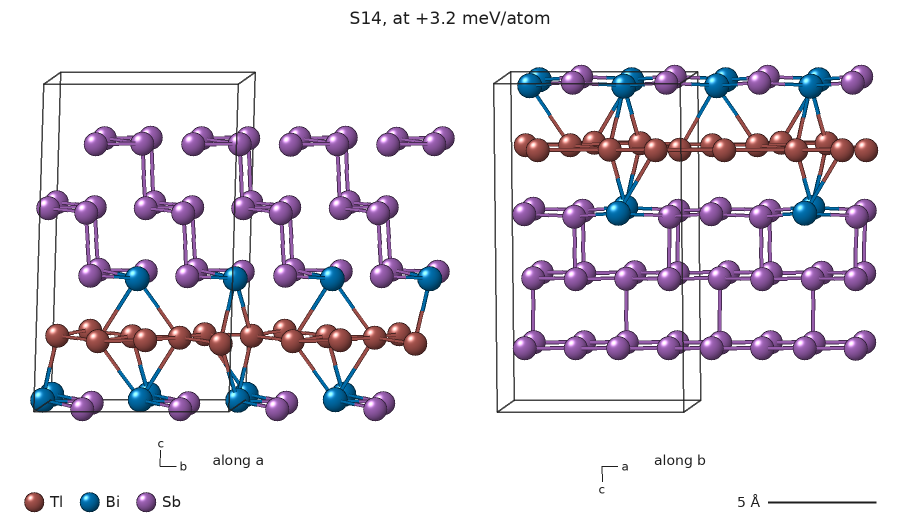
S14, at +3.2 meV/atom, seen along a (left) and along b (right), with its conventional cell outlined.

S15, with 60 atoms in the cell that was calculated:
P1; a 8.687, b 14.276, c 16.279, α 99.0, β 105.1, γ 107.5
Tl 0.312 0.534 0.996
Tl 0.004 0.630 0.004
Tl 0.983 0.381 0.015
Tl 0.995 0.140 0.007
Tl 0.644 0.200 0.996
Tl 0.336 0.297 0.005
Tl 0.308 0.048 0.010
Tl 0.331 0.806 0.004
Tl 0.983 0.865 0.000
Tl 0.672 0.960 0.001
Tl 0.650 0.712 0.014
Tl 0.662 0.469 0.002
Bi 0.600 0.047 0.191
Bi 0.687 0.610 0.818
Bi 0.098 0.049 0.190
Bi 0.022 0.278 0.820
Bi 0.039 0.522 0.605
Bi 0.431 0.716 0.188
Bi 0.861 0.950 0.818
Bi 0.356 0.946 0.818
Bi 0.765 0.384 0.190
Sb 0.193 0.617 0.818
Sb 0.705 0.856 0.602
Sb 0.253 0.141 0.407
Sb 0.338 0.420 0.800
Sb 0.887 0.713 0.608
Sb 0.070 0.283 0.400
Sb 0.788 0.902 0.208
Sb 0.498 0.756 0.802
Sb 0.055 0.046 0.610
Sb 0.902 0.949 0.400
Sb 0.962 0.242 0.208
Sb 0.204 0.854 0.602
Sb 0.753 0.141 0.406
Sb 0.525 0.282 0.816
Sb 0.871 0.187 0.602
Sb 0.585 0.807 0.406
Sb 0.935 0.714 0.195
Sb 0.668 0.091 0.800
Sb 0.224 0.375 0.609
Sb 0.401 0.948 0.399
Sb 0.119 0.573 0.208
Sb 0.832 0.423 0.803
Sb 0.390 0.714 0.610
Sb 0.235 0.616 0.399
Sb 0.284 0.903 0.207
Sb 0.084 0.806 0.405
Sb 0.536 0.519 0.602
Sb 0.917 0.473 0.403
Sb 0.270 0.383 0.196
Sb 0.004 0.753 0.800
Sb 0.554 0.046 0.609
Sb 0.734 0.615 0.397
Sb 0.450 0.241 0.209
Sb 0.174 0.094 0.802
Sb 0.715 0.376 0.611
Sb 0.569 0.283 0.401
Sb 0.624 0.574 0.206
Sb 0.372 0.188 0.604
Sb 0.418 0.473 0.404
Tl has 9 to 11 neighbours at 3.14–3.82 Å (uncounted ones from 3.81); Bi has 6 or 7 neighbours at 2.99–3.47 Å; Sb has 5 to 7 neighbours at 2.89–3.56 Å (uncounted ones from 3.56).
Volume 29.96 Å³/atom. Energy +3.3 meV/atom.

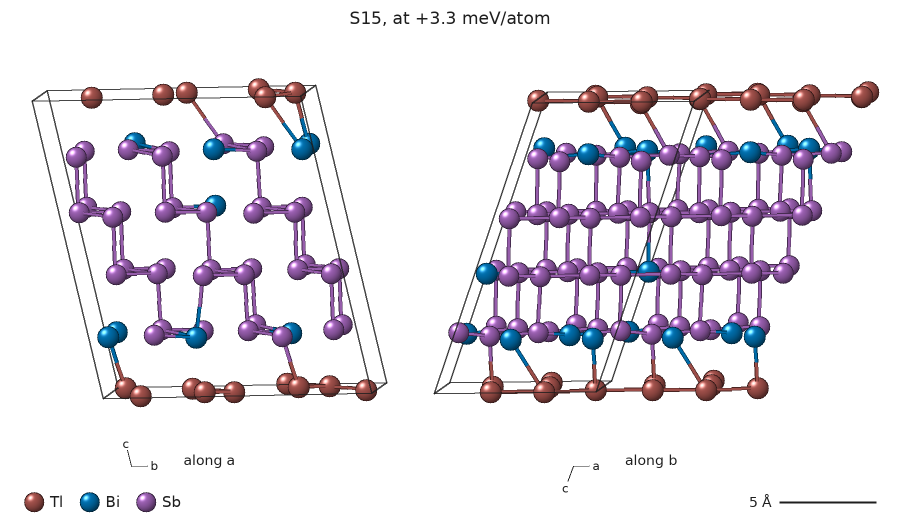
S15, at +3.3 meV/atom, seen along a (left) and along b (right), with its conventional cell outlined.

S16, with 60 atoms in the cell that was calculated:
P1; a 8.684, b 14.285, c 16.287, α 99.1, β 105.2, γ 107.4
Tl 0.419 0.532 0.998
Tl 0.109 0.628 0.001
Tl 0.087 0.380 0.013
Tl 0.099 0.139 0.004
Tl 0.747 0.201 0.994
Tl 0.439 0.296 0.002
Tl 0.418 0.047 0.013
Tl 0.434 0.806 0.004
Tl 0.084 0.865 0.998
Tl 0.774 0.963 0.002
Tl 0.749 0.713 0.011
Tl 0.766 0.469 0.000
Bi 0.295 0.613 0.816
Bi 0.789 0.610 0.817
Bi 0.531 0.714 0.187
Bi 0.122 0.276 0.816
Bi 0.864 0.381 0.187
Bi 0.964 0.949 0.817
Bi 0.457 0.945 0.816
Bi 0.185 0.805 0.401
Bi 0.198 0.048 0.188
Sb 0.473 0.188 0.602
Sb 0.019 0.471 0.404
Sb 0.032 0.709 0.189
Sb 0.438 0.418 0.797
Sb 0.656 0.046 0.607
Sb 0.833 0.612 0.397
Sb 0.218 0.570 0.206
Sb 0.608 0.758 0.801
Sb 0.822 0.378 0.608
Sb 0.669 0.281 0.398
Sb 0.395 0.906 0.206
Sb 0.972 0.187 0.600
Sb 0.517 0.470 0.402
Sb 0.625 0.279 0.813
Sb 0.805 0.853 0.601
Sb 0.354 0.140 0.405
Sb 0.368 0.378 0.194
Sb 0.769 0.091 0.799
Sb 0.989 0.711 0.607
Sb 0.170 0.281 0.397
Sb 0.551 0.238 0.206
Sb 0.932 0.421 0.800
Sb 0.158 0.046 0.609
Sb 0.000 0.952 0.399
Sb 0.724 0.571 0.205
Sb 0.307 0.853 0.604
Sb 0.851 0.139 0.402
Sb 0.138 0.519 0.600
Sb 0.688 0.808 0.405
Sb 0.703 0.046 0.193
Sb 0.102 0.755 0.799
Sb 0.322 0.377 0.606
Sb 0.510 0.952 0.398
Sb 0.884 0.905 0.207
Sb 0.278 0.095 0.801
Sb 0.490 0.712 0.609
Sb 0.336 0.612 0.398
Sb 0.059 0.239 0.205
Sb 0.638 0.519 0.600
Tl has 9 to 12 neighbours at 3.14–3.83 Å (uncounted ones from 3.83); Bi has 6 or 7 neighbours at 2.98–3.47 Å; Sb has 5 to 7 neighbours at 2.90–3.55 Å (uncounted ones from 3.55).
Volume 29.97 Å³/atom. Energy +3.3 meV/atom.

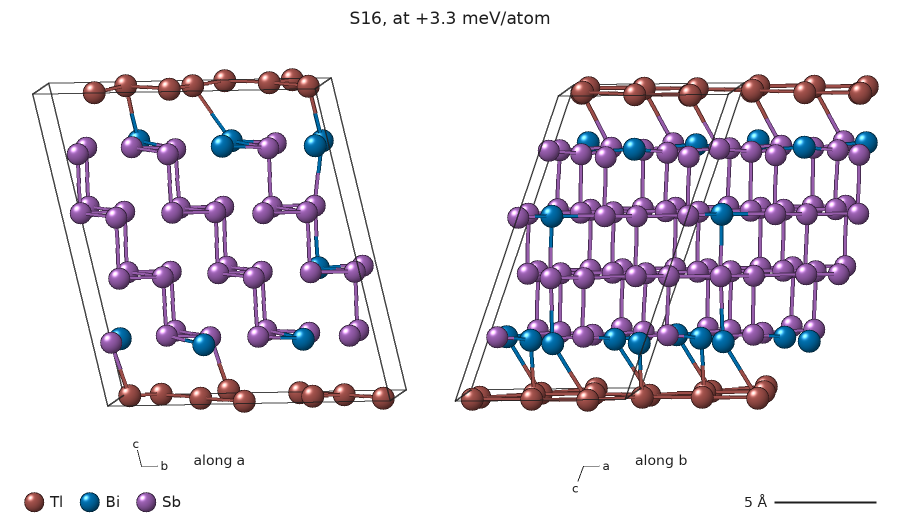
S16, at +3.3 meV/atom, seen along a (left) and along b (right), with its conventional cell outlined.

S17, with 60 atoms in the cell that was calculated:
P1; a 6.300, b 16.331, c 18.811, α 111.4, β 92.5, γ 90.9
Tl 0.999 0.997 0.526
Tl 0.214 0.991 0.690
Tl 0.501 0.001 0.538
Tl 0.717 0.006 0.371
Tl 0.996 0.997 0.193
Tl 0.214 0.991 0.356
Tl 0.499 0.001 0.204
Tl 0.718 0.004 0.036
Tl 0.991 0.994 0.861
Tl 0.216 0.992 0.024
Tl 0.493 0.002 0.870
Tl 0.717 0.005 0.705
Bi 0.860 0.598 0.811
Bi 0.339 0.811 0.726
Bi 0.353 0.182 0.504
Bi 0.835 0.812 0.560
Bi 0.338 0.812 0.393
Bi 0.354 0.183 0.171
Bi 0.834 0.811 0.225
Bi 0.338 0.811 0.059
Bi 0.352 0.183 0.837
Sb 0.830 0.811 0.893
Sb 0.331 0.400 0.586
Sb 0.863 0.189 0.670
Sb 0.862 0.795 0.714
Sb 0.827 0.604 0.653
Sb 0.365 0.392 0.739
Sb 0.831 0.202 0.520
Sb 0.371 0.794 0.880
Sb 0.336 0.602 0.824
Sb 0.866 0.394 0.573
Sb 0.322 0.200 0.683
Sb 0.364 0.595 0.642
Sb 0.829 0.392 0.751
Sb 0.862 0.595 0.476
Sb 0.330 0.400 0.253
Sb 0.865 0.187 0.337
Sb 0.862 0.795 0.378
Sb 0.827 0.603 0.323
Sb 0.365 0.392 0.406
Sb 0.831 0.202 0.188
Sb 0.361 0.794 0.546
Sb 0.326 0.602 0.489
Sb 0.865 0.393 0.240
Sb 0.324 0.200 0.350
Sb 0.363 0.595 0.309
Sb 0.830 0.397 0.419
Sb 0.863 0.595 0.144
Sb 0.330 0.400 0.920
Sb 0.864 0.187 0.004
Sb 0.862 0.794 0.041
Sb 0.829 0.602 0.992
Sb 0.365 0.392 0.073
Sb 0.830 0.201 0.855
Sb 0.359 0.794 0.213
Sb 0.327 0.602 0.156
Sb 0.865 0.392 0.906
Sb 0.324 0.200 0.016
Sb 0.365 0.595 0.977
Sb 0.830 0.396 0.085
Tl has 9 to 11 neighbours at 3.15–3.80 Å (uncounted ones from 3.81); Bi has 6 or 7 neighbours at 2.99–3.47 Å; Sb has 6 or 7 neighbours at 2.89–3.55 Å (uncounted ones from 3.55).
Volume 29.99 Å³/atom. Energy +3.4 meV/atom.

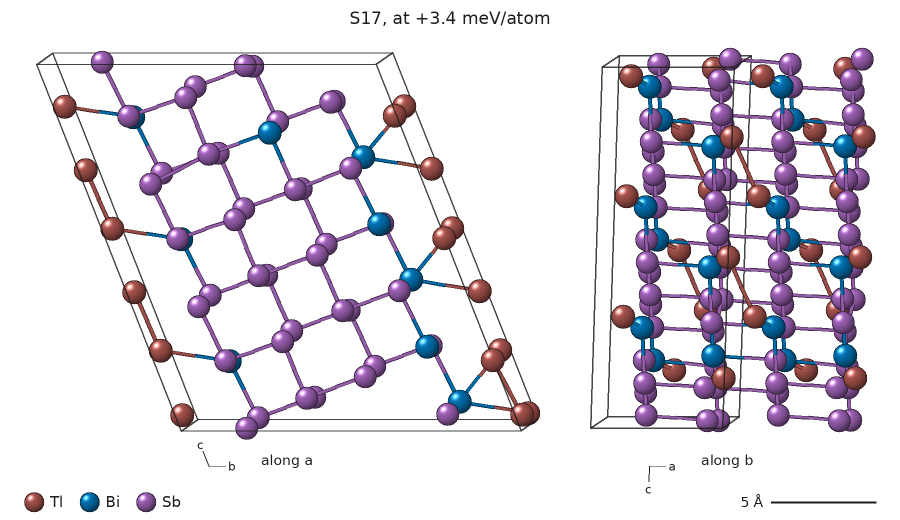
S17, at +3.4 meV/atom, seen along a (left) and along b (right), with its conventional cell outlined.

S18, with 60 atoms in the cell that was calculated:
P1; a 8.685, b 14.285, c 16.288, α 99.0, β 105.2, γ 107.4
Tl 0.419 0.533 0.997
Tl 0.109 0.630 0.002
Tl 0.087 0.381 0.013
Tl 0.099 0.140 0.004
Tl 0.747 0.201 0.994
Tl 0.440 0.298 0.003
Tl 0.415 0.048 0.011
Tl 0.434 0.807 0.003
Tl 0.085 0.866 0.998
Tl 0.775 0.963 0.000
Tl 0.751 0.713 0.012
Tl 0.766 0.470 0.000
Bi 0.293 0.612 0.816
Bi 0.789 0.610 0.816
Bi 0.529 0.714 0.186
Bi 0.122 0.276 0.816
Bi 0.863 0.381 0.187
Bi 0.963 0.949 0.817
Bi 0.456 0.944 0.816
Bi 0.850 0.138 0.401
Bi 0.197 0.048 0.188
Sb 0.137 0.519 0.600
Sb 0.685 0.805 0.405
Sb 0.033 0.711 0.192
Sb 0.438 0.418 0.798
Sb 0.321 0.377 0.606
Sb 0.499 0.945 0.397
Sb 0.217 0.571 0.206
Sb 0.606 0.758 0.800
Sb 0.488 0.711 0.608
Sb 0.335 0.614 0.398
Sb 0.390 0.904 0.205
Sb 0.637 0.519 0.600
Sb 0.183 0.803 0.402
Sb 0.625 0.279 0.813
Sb 0.473 0.187 0.602
Sb 0.019 0.473 0.404
Sb 0.368 0.379 0.193
Sb 0.767 0.090 0.799
Sb 0.655 0.045 0.607
Sb 0.835 0.614 0.397
Sb 0.550 0.238 0.206
Sb 0.931 0.421 0.800
Sb 0.821 0.378 0.608
Sb 0.665 0.285 0.398
Sb 0.725 0.572 0.205
Sb 0.973 0.187 0.604
Sb 0.517 0.472 0.402
Sb 0.804 0.852 0.600
Sb 0.353 0.141 0.405
Sb 0.697 0.042 0.189
Sb 0.102 0.755 0.798
Sb 0.988 0.711 0.606
Sb 0.175 0.284 0.397
Sb 0.883 0.903 0.206
Sb 0.278 0.094 0.801
Sb 0.157 0.046 0.610
Sb 0.002 0.945 0.398
Sb 0.059 0.239 0.205
Sb 0.304 0.852 0.600
Tl has 9 to 12 neighbours at 3.14–3.81 Å (uncounted ones from 3.78); Bi has 6 or 7 neighbours at 2.98–3.48 Å; Sb has 5 to 7 neighbours at 2.90–3.55 Å (uncounted ones from 3.57).
Volume 29.97 Å³/atom. Energy +3.4 meV/atom.

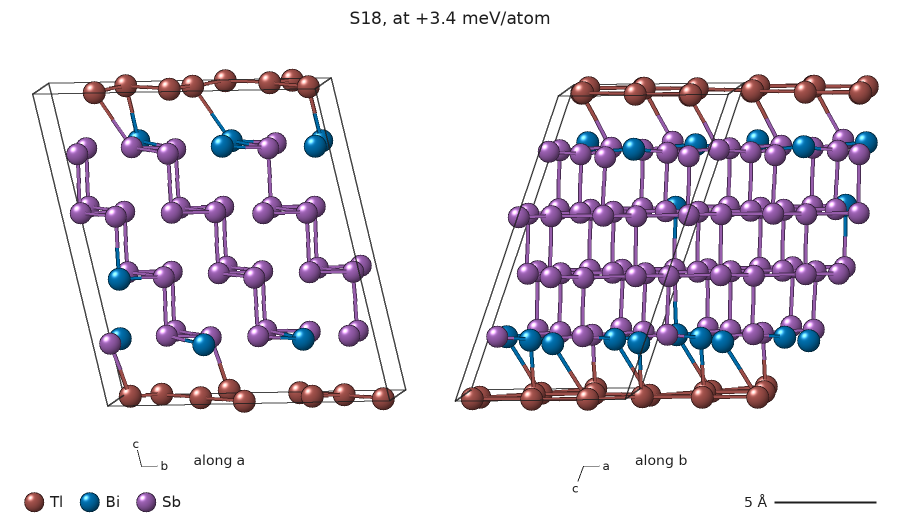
S18, at +3.4 meV/atom, seen along a (left) and along b (right), with its conventional cell outlined.

S19, with 60 atoms in the cell that was calculated:
P1; a 8.683, b 14.287, c 16.291, α 99.1, β 105.2, γ 107.4
Tl 0.319 0.532 0.000
Tl 0.007 0.630 0.003
Tl 0.985 0.381 0.014
Tl 0.998 0.140 0.005
Tl 0.646 0.201 0.994
Tl 0.338 0.297 0.003
Tl 0.317 0.048 0.013
Tl 0.333 0.808 0.006
Tl 0.983 0.867 0.999
Tl 0.673 0.964 0.003
Tl 0.650 0.714 0.013
Tl 0.665 0.470 0.001
Bi 0.196 0.616 0.821
Bi 0.688 0.611 0.817
Bi 0.097 0.049 0.189
Bi 0.021 0.277 0.817
Bi 0.037 0.521 0.602
Bi 0.430 0.716 0.188
Bi 0.863 0.950 0.819
Bi 0.356 0.946 0.817
Bi 0.762 0.382 0.188
Sb 0.705 0.857 0.602
Sb 0.251 0.141 0.406
Sb 0.601 0.047 0.195
Sb 0.338 0.419 0.799
Sb 0.887 0.715 0.608
Sb 0.067 0.282 0.398
Sb 0.783 0.906 0.208
Sb 0.507 0.760 0.802
Sb 0.055 0.047 0.610
Sb 0.902 0.949 0.400
Sb 0.957 0.240 0.206
Sb 0.204 0.855 0.601
Sb 0.750 0.140 0.403
Sb 0.524 0.280 0.814
Sb 0.870 0.187 0.601
Sb 0.585 0.808 0.406
Sb 0.934 0.713 0.195
Sb 0.668 0.092 0.799
Sb 0.223 0.375 0.607
Sb 0.401 0.949 0.399
Sb 0.117 0.573 0.207
Sb 0.829 0.421 0.801
Sb 0.391 0.715 0.610
Sb 0.234 0.616 0.399
Sb 0.292 0.907 0.207
Sb 0.083 0.807 0.403
Sb 0.535 0.519 0.601
Sb 0.915 0.473 0.401
Sb 0.267 0.380 0.195
Sb 0.002 0.757 0.800
Sb 0.554 0.046 0.608
Sb 0.734 0.615 0.397
Sb 0.449 0.239 0.207
Sb 0.176 0.095 0.802
Sb 0.713 0.375 0.609
Sb 0.568 0.282 0.399
Sb 0.624 0.574 0.206
Sb 0.372 0.189 0.603
Sb 0.416 0.473 0.403
Tl has 9 to 12 neighbours at 3.14–3.80 Å (uncounted ones from 3.81); Bi has 6 or 7 neighbours at 2.99–3.47 Å; Sb has 5 to 7 neighbours at 2.90–3.54 Å (uncounted ones from 3.56).
Volume 29.97 Å³/atom. Energy +3.4 meV/atom.

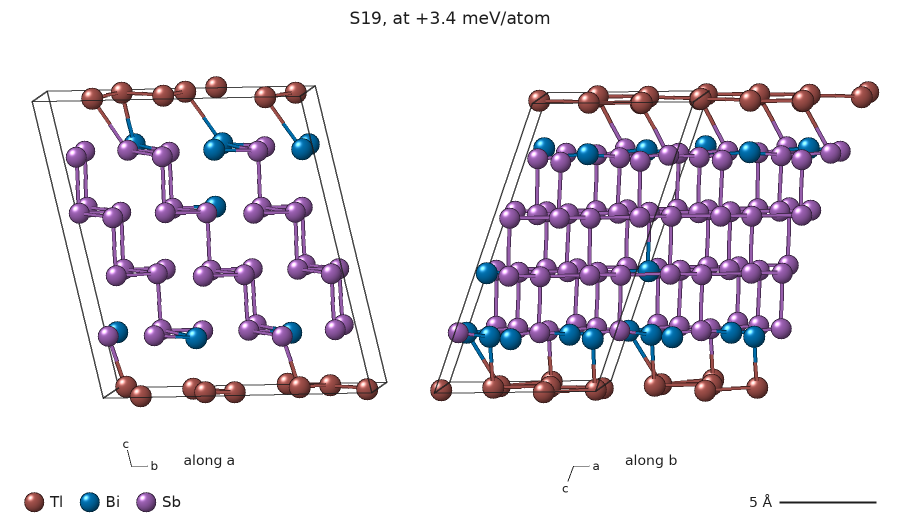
S19, at +3.4 meV/atom, seen along a (left) and along b (right), with its conventional cell outlined.

S20, with 60 atoms in the cell that was calculated:
P1; a 8.685, b 14.281, c 16.289, α 99.1, β 105.2, γ 107.4
Tl 0.321 0.533 0.997
Tl 0.013 0.631 0.003
Tl 0.988 0.381 0.012
Tl 0.002 0.140 0.004
Tl 0.650 0.202 0.994
Tl 0.343 0.298 0.002
Tl 0.320 0.049 0.012
Tl 0.335 0.807 0.003
Tl 0.986 0.867 0.998
Tl 0.677 0.965 0.002
Tl 0.652 0.715 0.013
Tl 0.669 0.471 0.000
Bi 0.194 0.612 0.816
Bi 0.692 0.611 0.820
Bi 0.098 0.048 0.188
Bi 0.022 0.275 0.817
Bi 0.538 0.519 0.601
Bi 0.430 0.714 0.187
Bi 0.864 0.948 0.817
Bi 0.357 0.944 0.817
Bi 0.764 0.381 0.187
Sb 0.705 0.853 0.601
Sb 0.253 0.139 0.405
Sb 0.601 0.045 0.194
Sb 0.338 0.417 0.798
Sb 0.891 0.712 0.607
Sb 0.068 0.280 0.397
Sb 0.784 0.905 0.207
Sb 0.507 0.758 0.801
Sb 0.057 0.045 0.609
Sb 0.903 0.948 0.399
Sb 0.957 0.238 0.205
Sb 0.206 0.855 0.600
Sb 0.751 0.138 0.402
Sb 0.525 0.279 0.813
Sb 0.037 0.516 0.600
Sb 0.586 0.805 0.405
Sb 0.935 0.712 0.193
Sb 0.669 0.090 0.799
Sb 0.214 0.372 0.606
Sb 0.403 0.947 0.398
Sb 0.117 0.571 0.207
Sb 0.832 0.420 0.800
Sb 0.389 0.713 0.609
Sb 0.235 0.614 0.398
Sb 0.293 0.905 0.206
Sb 0.084 0.805 0.402
Sb 0.372 0.186 0.602
Sb 0.918 0.471 0.404
Sb 0.268 0.378 0.194
Sb 0.003 0.755 0.799
Sb 0.555 0.044 0.607
Sb 0.735 0.613 0.396
Sb 0.451 0.237 0.207
Sb 0.178 0.094 0.801
Sb 0.724 0.373 0.608
Sb 0.569 0.280 0.399
Sb 0.626 0.572 0.205
Sb 0.871 0.186 0.600
Sb 0.415 0.471 0.398
Tl has 9 to 12 neighbours at 3.14–3.82 Å (uncounted ones from 3.71); Bi has 6 or 7 neighbours at 2.98–3.48 Å; Sb has 5 to 7 neighbours at 2.90–3.56 Å (uncounted ones from 3.56).
Volume 29.96 Å³/atom. Energy +3.4 meV/atom.

S21, with 40 atoms in the cell that was calculated:
P1; a 6.272, b 12.598, c 16.272, α 110.9, β 90.1, γ 92.5
Tl 0.339 0.459 0.000
Tl 0.853 0.847 0.994
Tl 0.324 0.209 0.000
Tl 0.827 0.104 0.011
Tl 0.354 0.960 0.002
Tl 0.842 0.343 0.988
Tl 0.317 0.709 0.002
Tl 0.817 0.602 0.007
Bi 0.065 0.452 0.814
Bi 0.562 0.704 0.813
Bi 0.599 0.378 0.184
Bi 0.067 0.955 0.819
Bi 0.089 0.831 0.598
Bi 0.598 0.879 0.186
Sb 0.596 0.082 0.600
Sb 0.068 0.247 0.398
Sb 0.107 0.125 0.190
Sb 0.586 0.425 0.797
Sb 0.062 0.104 0.604
Sb 0.602 0.227 0.396
Sb 0.568 0.149 0.205
Sb 0.083 0.680 0.795
Sb 0.560 0.351 0.605
Sb 0.102 0.977 0.394
Sb 0.079 0.400 0.201
Sb 0.094 0.332 0.597
Sb 0.569 0.998 0.403
Sb 0.594 0.579 0.597
Sb 0.067 0.745 0.394
Sb 0.105 0.624 0.189
Sb 0.588 0.935 0.799
Sb 0.059 0.595 0.604
Sb 0.601 0.728 0.396
Sb 0.566 0.649 0.204
Sb 0.093 0.182 0.796
Sb 0.567 0.854 0.608
Sb 0.102 0.477 0.393
Sb 0.079 0.901 0.202
Sb 0.557 0.201 0.809
Sb 0.569 0.498 0.401
Tl has 9 to 11 neighbours at 3.15–3.81 Å (uncounted ones from 3.79); Bi has 6 or 7 neighbours at 2.99–3.46 Å; Sb has 5 to 7 neighbours at 2.89–3.54 Å (uncounted ones from 3.56).
Volume 29.99 Å³/atom. Energy +3.4 meV/atom.

S22, with 60 atoms in the cell that was calculated:
P1; a 8.683, b 14.286, c 16.302, α 99.1, β 105.3, γ 107.4
Tl 0.805 0.943 0.001
Tl 0.447 0.028 0.011
Tl 0.465 0.787 0.005
Tl 0.448 0.514 0.000
Tl 0.133 0.611 0.998
Tl 0.781 0.692 0.008
Tl 0.798 0.454 0.006
Tl 0.782 0.180 0.999
Tl 0.473 0.278 0.003
Tl 0.114 0.362 0.014
Tl 0.131 0.122 0.005
Tl 0.116 0.848 0.999
Bi 0.492 0.928 0.816
Bi 0.998 0.931 0.818
Bi 0.563 0.698 0.187
Bi 0.332 0.597 0.818
Bi 0.007 0.171 0.602
Bi 0.897 0.365 0.188
Bi 0.163 0.266 0.820
Bi 0.666 0.265 0.818
Bi 0.230 0.031 0.187
Sb 0.175 0.505 0.601
Sb 0.720 0.790 0.405
Sb 0.068 0.696 0.194
Sb 0.647 0.739 0.800
Sb 0.362 0.365 0.609
Sb 0.536 0.931 0.398
Sb 0.249 0.555 0.206
Sb 0.804 0.072 0.799
Sb 0.525 0.695 0.608
Sb 0.370 0.599 0.398
Sb 0.426 0.889 0.206
Sb 0.676 0.508 0.603
Sb 0.218 0.789 0.401
Sb 0.824 0.595 0.812
Sb 0.506 0.169 0.601
Sb 0.054 0.457 0.406
Sb 0.403 0.363 0.195
Sb 0.976 0.413 0.802
Sb 0.683 0.025 0.607
Sb 0.870 0.598 0.398
Sb 0.583 0.222 0.207
Sb 0.130 0.736 0.798
Sb 0.859 0.366 0.610
Sb 0.703 0.265 0.399
Sb 0.760 0.557 0.206
Sb 0.552 0.457 0.402
Sb 0.840 0.836 0.600
Sb 0.387 0.123 0.406
Sb 0.735 0.029 0.194
Sb 0.311 0.076 0.801
Sb 0.023 0.695 0.607
Sb 0.204 0.265 0.398
Sb 0.916 0.888 0.206
Sb 0.477 0.410 0.801
Sb 0.195 0.026 0.609
Sb 0.037 0.932 0.398
Sb 0.094 0.223 0.206
Sb 0.340 0.837 0.601
Sb 0.883 0.122 0.398
Tl has 9 to 12 neighbours at 3.14–3.81 Å (uncounted ones from 3.82); Bi has 6 or 7 neighbours at 2.99–3.45 Å; Sb has 5 to 7 neighbours at 2.90–3.56 Å (uncounted ones from 3.56).
Volume 29.97 Å³/atom. Energy +3.4 meV/atom.

S2297, with 40 atoms in the cell that was calculated:
P1; a 9.161, b 12.755, c 12.785, α 60.1, β 89.2, γ 69.8
Tl 0.015 0.182 0.009
Tl 0.487 0.062 0.008
Tl 0.489 0.319 0.997
Tl 0.013 0.940 0.991
Tl 0.009 0.682 0.008
Tl 0.496 0.558 0.014
Tl 0.496 0.816 0.997
Tl 0.012 0.442 0.989
Bi 0.603 0.225 0.387
Bi 0.797 0.019 0.194
Bi 0.701 0.738 0.806
Bi 0.801 0.768 0.193
Bi 0.701 0.486 0.805
Bi 0.702 0.231 0.808
Sb 0.293 0.378 0.201
Sb 0.098 0.351 0.394
Sb 0.401 0.422 0.602
Sb 0.203 0.358 0.791
Sb 0.811 0.274 0.191
Sb 0.904 0.039 0.616
Sb 0.700 0.988 0.804
Sb 0.604 0.467 0.389
Sb 0.908 0.774 0.607
Sb 0.305 0.643 0.208
Sb 0.103 0.580 0.396
Sb 0.408 0.147 0.610
Sb 0.204 0.127 0.792
Sb 0.302 0.874 0.207
Sb 0.099 0.851 0.395
Sb 0.399 0.921 0.605
Sb 0.202 0.854 0.796
Sb 0.597 0.723 0.393
Sb 0.906 0.543 0.607
Sb 0.807 0.506 0.202
Sb 0.595 0.958 0.394
Sb 0.908 0.273 0.609
Sb 0.300 0.142 0.210
Sb 0.096 0.083 0.394
Sb 0.401 0.652 0.603
Sb 0.201 0.627 0.793
Tl has 10 neighbours at 3.18–3.58 Å; Bi has 6 or 8 neighbours at 3.05–3.58 Å; Sb has 6 or 8 neighbours at 2.92–3.58 Å.
Volume 29.82 Å³/atom. Energy +20.6 meV/atom.

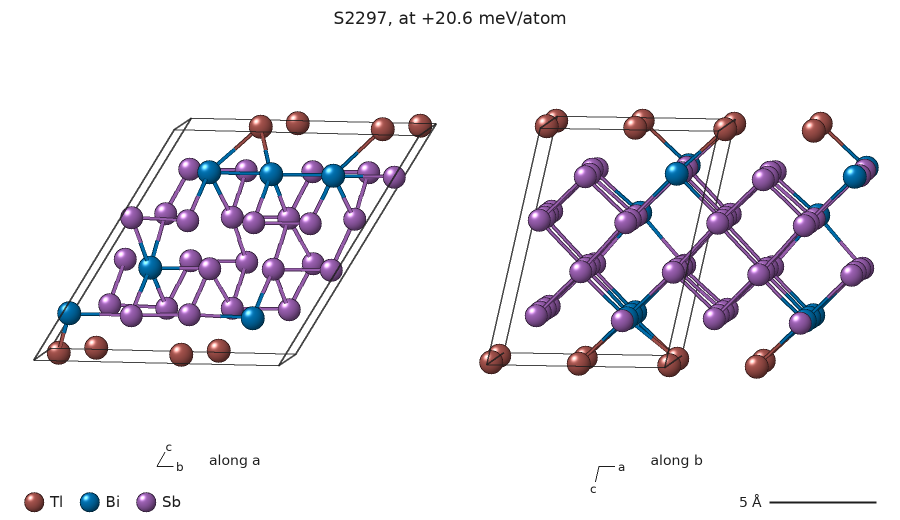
S2297, at +20.6 meV/atom, seen along a (left) and along b (right), with its conventional cell outlined.

The lowest state's formation energy from the elements is 0.015 eV per atom. It lies at +28.7 meV/atom against the lowest mixture of the competing phases that were tried. At 0 K in this potential, Tl4Bi3Sb13 is unstable against decomposition into Sb, TlBi2 and Tl3Bi. In this potential, at 100, 200, 300, 450, 600 and 750 K Tl4Bi3Sb13 is unstable, and would split into Sb, Tl3Bi and TlBi; at 900 K it is within 5 meV/atom of Sb, Tl3Bi and TlBi, which is taken as too close to call.
